# Local structure and the atoms' vibrations: Na5Zn3CuSi3Se3Cl18, polymorph F1

The nominal charges in Na5Zn3CuSi3Se3Cl18 are Na +1, Zn +2, Cu +1, Si +4, Se -2 and Cl -1.

The phonons here are calculated in the learned interatomic potential that was used for the structure search.

Total scattering and X-ray absorption fine structure see distances between atoms, blurred by vibration. Neighbours tend to move together, so the blur is less than their separate motions would give. For two atoms joined by the unit vector d, the mean square relative displacement is σ² = d·U₁·d + d·U₂·d − 2⟨(d·u₁)(d·u₂)⟩, where U is an atom's own mean square displacement and the last term is summed over all the phonons with their phases.

Polymorph F1's values are those of ordering F1-1 (P1, 33 atoms) alone. It stands for 100% of the weight at 300 K, which is its own and that of any other orderings that weren't calculated and are assigned to it. It is periodic, so disorder among the sites isn't included.

## Polymorph F1

The phonons are the learned potential's, from a supercell of 1782 atoms and a mesh of 12×8×6 wave vectors. Distances are those of its static structure, with no thermal expansion.

### Near contacts

Each row is a set of contacts that symmetry makes equal, in the first shell of its two elements. Two elements are listed if their shortest distance is within 1.25 times the larger of their nearest-neighbour distances. A shell ends at the widest gap in their distances that begins within 1.35 times the shortest. σ² is in Å². The last column is the share of the two atoms' separate motion at 300 K that their moving together removes.

| Pair | Length (Å) | In the primitive cell | σ² at 20 K | σ² at 100 K | σ² at 200 K | σ² at 300 K | σ² at 450 K | σ² at 600 K | Correlation |
| --- | --- | --- | --- | --- | --- | --- | --- | --- | --- |
| Na–Cl | 2.646 | 1 | 0.0056 | 0.0065 | 0.0094 | 0.0129 | 0.0186 | 0.0244 | 77% |
| Na–Cl | 2.674 | 1 | 0.0058 | 0.0071 | 0.0105 | 0.0147 | 0.0212 | 0.0279 | 75% |
| Na–Cl | 2.675 | 1 | 0.0059 | 0.0071 | 0.0105 | 0.0146 | 0.0211 | 0.0277 | 81% |
| Na–Cl | 2.692 | 1 | 0.0060 | 0.0072 | 0.0107 | 0.0149 | 0.0216 | 0.0285 | 73% |
| Na–Cl | 2.694 | 1 | 0.0061 | 0.0074 | 0.0113 | 0.0157 | 0.0228 | 0.0301 | 79% |
| Na–Cl | 2.703 | 1 | 0.0064 | 0.0078 | 0.0120 | 0.0169 | 0.0245 | 0.0323 | 84% |
| Na–Cl | 2.717 | 1 | 0.0066 | 0.0082 | 0.0127 | 0.0179 | 0.0261 | 0.0344 | 77% |
| Na–Cl | 2.725 | 1 | 0.0073 | 0.0094 | 0.0149 | 0.0212 | 0.0311 | 0.0411 | 82% |
| Na–Cl | 2.737 | 1 | 0.0072 | 0.0093 | 0.0147 | 0.0208 | 0.0305 | 0.0403 | 76% |
| Na–Cl | 2.740 | 1 | 0.0076 | 0.0101 | 0.0164 | 0.0234 | 0.0343 | 0.0454 | 89% |
| Na–Cl | 2.756 | 1 | 0.0072 | 0.0092 | 0.0146 | 0.0207 | 0.0303 | 0.0401 | 71% |
| Na–Cl | 2.785 | 1 | 0.0085 | 0.0124 | 0.0209 | 0.0301 | 0.0444 | 0.0588 | 75% |
| Na–Cl | 2.803 | 1 | 0.0074 | 0.0101 | 0.0164 | 0.0234 | 0.0343 | 0.0454 | 67% |
| Na–Cl | 2.820 | 1 | 0.0087 | 0.0120 | 0.0200 | 0.0289 | 0.0425 | 0.0563 | 69% |
| Na–Cl | 2.826 | 1 | 0.0081 | 0.0118 | 0.0197 | 0.0283 | 0.0417 | 0.0552 | 75% |
| Na–Cl | 2.828 | 1 | 0.0090 | 0.0131 | 0.0223 | 0.0323 | 0.0476 | 0.0631 | 61% |
| Na–Cl | 2.829 | 1 | 0.0096 | 0.0152 | 0.0265 | 0.0386 | 0.0571 | 0.0757 | 83% |
| Na–Cl | 2.841 | 1 | 0.0075 | 0.0114 | 0.0191 | 0.0275 | 0.0405 | 0.0536 | 67% |
| Na–Cl | 2.863 | 1 | 0.0094 | 0.0142 | 0.0244 | 0.0354 | 0.0522 | 0.0693 | 57% |
| Na–Cl | 2.900 | 1 | 0.0102 | 0.0164 | 0.0287 | 0.0419 | 0.0620 | 0.0823 | 59% |
| Na–Cl | 2.919 | 1 | 0.0098 | 0.0154 | 0.0267 | 0.0389 | 0.0576 | 0.0764 | 47% |
| Na–Cl | 2.985 | 1 | 0.0108 | 0.0187 | 0.0333 | 0.0488 | 0.0724 | 0.0961 | 59% |
| Na–Cl | 3.008 | 1 | 0.0111 | 0.0212 | 0.0384 | 0.0564 | 0.0838 | 0.1114 | 52% |
| Na–Cl | 3.030 | 1 | 0.0119 | 0.0225 | 0.0410 | 0.0603 | 0.0897 | 0.1192 | 49% |
| Na–Se | 3.026 | 1 | 0.0074 | 0.0117 | 0.0202 | 0.0294 | 0.0435 | 0.0577 | 71% |
| Na–Se | 3.339 | 1 | 0.0101 | 0.0211 | 0.0391 | 0.0578 | 0.0861 | 0.1144 | 27% |
| Si–Cl | 2.019 | 1 | 0.0019 | 0.0019 | 0.0019 | 0.0021 | 0.0026 | 0.0032 | 96% |
| Si–Cl | 2.027 | 1 | 0.0019 | 0.0019 | 0.0020 | 0.0022 | 0.0028 | 0.0034 | 96% |
| Si–Cl | 2.030 | 1 | 0.0019 | 0.0019 | 0.0020 | 0.0023 | 0.0028 | 0.0034 | 97% |
| Si–Cl | 2.037 | 1 | 0.0019 | 0.0020 | 0.0021 | 0.0023 | 0.0028 | 0.0035 | 97% |
| Si–Cl | 2.039 | 1 | 0.0020 | 0.0020 | 0.0021 | 0.0023 | 0.0029 | 0.0035 | 96% |
| Si–Cl | 2.050 | 1 | 0.0020 | 0.0020 | 0.0021 | 0.0024 | 0.0030 | 0.0037 | 96% |
| Si–Cl | 2.051 | 1 | 0.0020 | 0.0020 | 0.0022 | 0.0024 | 0.0030 | 0.0037 | 96% |
| Si–Cl | 2.061 | 1 | 0.0021 | 0.0021 | 0.0022 | 0.0025 | 0.0032 | 0.0039 | 96% |
| Si–Cl | 2.067 | 1 | 0.0021 | 0.0021 | 0.0022 | 0.0026 | 0.0032 | 0.0040 | 96% |
| Si–Se | 2.188 | 1 | 0.0017 | 0.0017 | 0.0019 | 0.0023 | 0.0029 | 0.0036 | 96% |
| Si–Se | 2.207 | 1 | 0.0018 | 0.0018 | 0.0020 | 0.0024 | 0.0031 | 0.0039 | 96% |
| Si–Se | 2.217 | 1 | 0.0018 | 0.0018 | 0.0020 | 0.0024 | 0.0032 | 0.0040 | 97% |
| Cu–Cl | 2.299 | 1 | 0.0035 | 0.0042 | 0.0063 | 0.0087 | 0.0126 | 0.0165 | 87% |
| Zn–Cl | 2.241 | 1 | 0.0024 | 0.0025 | 0.0031 | 0.0039 | 0.0054 | 0.0070 | 94% |
| Zn–Cl | 2.263 | 1 | 0.0025 | 0.0027 | 0.0034 | 0.0044 | 0.0062 | 0.0080 | 93% |
| Zn–Cl | 2.270 | 1 | 0.0026 | 0.0028 | 0.0037 | 0.0048 | 0.0068 | 0.0088 | 93% |
| Zn–Cl | 2.285 | 1 | 0.0027 | 0.0029 | 0.0037 | 0.0049 | 0.0069 | 0.0090 | 95% |
| Zn–Cl | 2.301 | 1 | 0.0028 | 0.0030 | 0.0039 | 0.0052 | 0.0073 | 0.0096 | 90% |
| Zn–Cl | 2.304 | 1 | 0.0028 | 0.0030 | 0.0039 | 0.0053 | 0.0074 | 0.0097 | 91% |
| Zn–Cl | 2.308 | 1 | 0.0028 | 0.0031 | 0.0041 | 0.0054 | 0.0077 | 0.0100 | 92% |
| Zn–Cl | 2.322 | 1 | 0.0030 | 0.0033 | 0.0045 | 0.0060 | 0.0085 | 0.0111 | 89% |
| Zn–Cl | 2.326 | 1 | 0.0029 | 0.0032 | 0.0043 | 0.0058 | 0.0082 | 0.0108 | 89% |
| Cu–Se | 2.390 | 1 | 0.0026 | 0.0032 | 0.0048 | 0.0068 | 0.0099 | 0.0130 | 90% |
| Cu–Se | 2.405 | 1 | 0.0028 | 0.0034 | 0.0054 | 0.0076 | 0.0111 | 0.0146 | 90% |
| Zn–Se | 2.423 | 1 | 0.0021 | 0.0024 | 0.0034 | 0.0047 | 0.0067 | 0.0088 | 92% |
| Zn–Se | 2.438 | 1 | 0.0022 | 0.0025 | 0.0036 | 0.0049 | 0.0071 | 0.0093 | 90% |
| Zn–Se | 2.463 | 1 | 0.0024 | 0.0028 | 0.0042 | 0.0058 | 0.0084 | 0.0111 | 91% |

Where a shell is narrow, a measurement sees its thermal σ² and the static variance of its lengths added together. By kind, and split at any gap of over 0.2 Å, these are:

| Pair | Contacts in the primitive cell | Mean length (Å) | Static variance (Å²) | Thermal σ² at 20 K (Å²) | At 300 K | Range of lengths (Å) | Range of σ² at 300 K |
| --- | --- | --- | --- | --- | --- | --- | --- |
| Na–Cl | 24 | 2.800 | 0.0114 | 0.0081 | 0.0285 | 2.646 to 3.030 | 0.0129 to 0.0603 |
| Na–Se from 3.03 Å | 1 | 3.026 | 0.0000 | 0.0074 | 0.0294 | 3.026 to 3.026 | 0.0294 to 0.0294 |
| Na–Se from 3.34 Å | 1 | 3.339 | 0.0000 | 0.0101 | 0.0578 | 3.339 to 3.339 | 0.0578 to 0.0578 |
| Si–Cl | 9 | 2.042 | 0.0002 | 0.0020 | 0.0024 | 2.019 to 2.067 | 0.0021 to 0.0026 |
| Si–Se | 3 | 2.204 | 0.0001 | 0.0018 | 0.0024 | 2.188 to 2.217 | 0.0023 to 0.0024 |
| Cu–Cl | 1 | 2.299 | 0.0000 | 0.0035 | 0.0087 | 2.299 to 2.299 | 0.0087 to 0.0087 |
| Zn–Cl | 9 | 2.291 | 0.0007 | 0.0027 | 0.0051 | 2.241 to 2.326 | 0.0039 to 0.0060 |
| Cu–Se | 2 | 2.397 | 0.0001 | 0.0027 | 0.0072 | 2.390 to 2.405 | 0.0068 to 0.0076 |
| Zn–Se | 3 | 2.441 | 0.0003 | 0.0022 | 0.0051 | 2.423 to 2.463 | 0.0047 to 0.0058 |

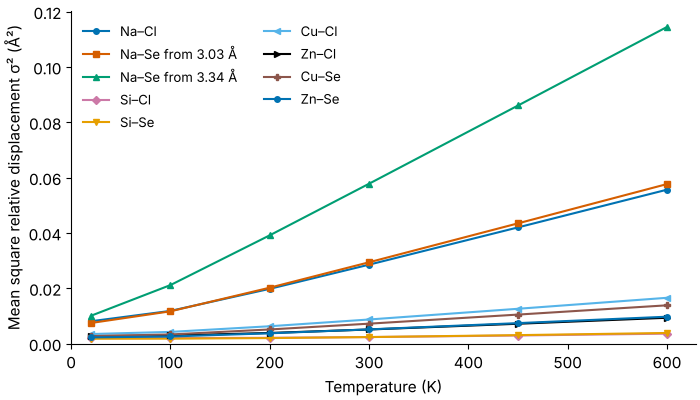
The mean σ² of each kind of near contact in F1. A stiff bond has a small value that rises slowly.

### Pair distribution

Every pair within 13.5 Å adds a Gaussian of variance σ² at its distance. With ρᵢⱼ(r) the pairs of two elements per Å and per atom, each counted from both of its atoms, ρ the atoms per Å³ and w an element's weight, G(r) = Σ wᵢ·wⱼ·ρᵢⱼ(r)/(⟨w⟩²·r) − 4πr·ρ. Here ρ = 1/25.654. For X-rays w is taken as the atomic number, and for neutrons it is the natural element's scattering length in pymatgen's table. At 300 K, in 1/Å²:

| r (Å) | X-rays | neutrons |
| --- | --- | --- |
| 1.20 | −0.59 | −0.59 |
| 1.30 | −0.64 | −0.64 |
| 1.40 | −0.69 | −0.69 |
| 1.50 | −0.73 | −0.73 |
| 1.60 | −0.78 | −0.78 |
| 1.70 | −0.83 | −0.83 |
| 1.80 | −0.88 | −0.88 |
| 1.90 | −0.90 | −0.90 |
| 2.00 | 0.05 | 0.07 |
| 2.10 | −0.13 | −0.20 |
| 2.20 | 0.89 | 0.03 |
| 2.30 | 1.46 | 0.42 |
| 2.40 | 1.24 | −0.11 |
| 2.50 | 0.13 | −0.63 |
| 2.60 | −0.69 | −0.73 |
| 2.70 | −0.69 | −0.61 |
| 2.80 | −0.75 | −0.68 |
| 2.90 | −0.91 | −0.87 |
| 3.00 | −1.02 | −0.98 |
| 3.10 | −0.92 | −0.75 |
| 3.20 | −0.50 | −0.01 |
| 3.30 | −0.05 | 0.56 |
| 3.40 | 0.43 | 0.81 |
| 3.50 | 1.06 | 1.39 |
| 3.60 | 1.16 | 1.63 |
| 3.70 | 0.91 | 1.42 |
| 3.80 | 0.82 | 1.18 |
| 3.90 | 0.78 | 0.97 |
| 4.00 | 0.72 | 0.76 |
| 4.10 | 0.64 | 0.57 |
| 4.20 | 0.45 | 0.37 |
| 4.30 | 0.16 | 0.12 |
| 4.40 | −0.09 | −0.11 |
| 4.50 | −0.25 | −0.30 |
| 4.60 | −0.35 | −0.46 |
| 4.70 | −0.46 | −0.60 |
| 4.80 | −0.58 | −0.71 |
| 4.90 | −0.66 | −0.79 |
| 5.00 | −0.68 | −0.81 |
| 5.10 | −0.64 | −0.78 |
| 5.20 | −0.56 | −0.71 |
| 5.30 | −0.48 | −0.62 |
| 5.40 | −0.47 | −0.55 |
| 5.50 | −0.48 | −0.49 |
| 5.60 | −0.44 | −0.40 |
| 5.70 | −0.33 | −0.25 |
| 5.80 | −0.16 | −0.07 |
| 5.90 | 0.01 | 0.11 |
| 6.00 | 0.15 | 0.25 |
| 6.10 | 0.24 | 0.34 |
| 6.20 | 0.29 | 0.38 |
| 6.30 | 0.29 | 0.40 |
| 6.40 | 0.30 | 0.42 |
| 6.50 | 0.37 | 0.49 |
| 6.60 | 0.52 | 0.61 |
| 6.70 | 0.67 | 0.73 |
| 6.80 | 0.73 | 0.77 |
| 6.90 | 0.66 | 0.70 |
| 7.00 | 0.49 | 0.53 |
| 7.10 | 0.30 | 0.32 |
| 7.20 | 0.14 | 0.12 |
| 7.30 | 0.01 | −0.04 |
| 7.40 | −0.08 | −0.14 |
| 7.50 | −0.14 | −0.19 |
| 7.60 | −0.16 | −0.19 |
| 7.70 | −0.17 | −0.18 |
| 7.80 | −0.19 | −0.19 |
| 7.90 | −0.22 | −0.23 |
| 8.00 | −0.26 | −0.29 |

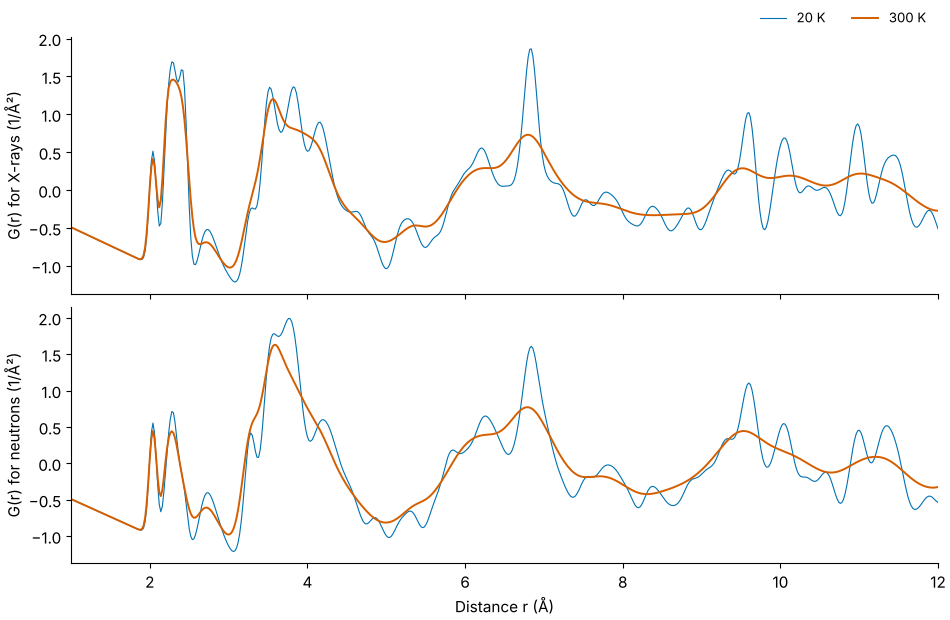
The reduced pair distribution function of F1 at 20 and 300 K, weighted for X-rays and for neutrons. The peaks' widths come from harmonic vibration alone, with no instrument's blur.

### Kinetic energies and isotopes

An atom's kinetic energy K is half of its share of every mode's energy, and its mean force constant is its mass times its mean square angular frequency. K exceeds the classical 3kT/2 by an amount that, when hot, goes as the force constant over the mass, so among one element's sites the stiffest draws the heavy isotopes most. Modes too soft to count elsewhere are given their classical energy here. For a nominal isotope one unit heavier than the element's mean mass m, whether or not it has one, ln β = (K/kT − 3/2)/(m + 1), to first order in the mass. For the first site below at 300 K that is (40.477/25.852 − 1.5)/(22.99 + 1) = 2.74×10⁻³. Between two phases at equilibrium the difference of their 1000 ln β is the vibrational part of the fractionation, per thousand. In the heaviest elements the nucleus's size matters more.

| Element | Atoms | Nearest neighbour (Å) | K at 20 K (meV) | K at 300 K | K at 600 K | Force constant (N/m) | 1000 ln β at 300 K | At 600 K |
| --- | --- | --- | --- | --- | --- | --- | --- | --- |
| Na | 1 | 2.646 | 12.723 | 40.477 | 78.416 | 31 | 2.74 | 0.69 |
| Na | 1 | 2.737 | 11.102 | 39.987 | 78.165 | 22 | 1.95 | 0.49 |
| Na | 1 | 2.674 | 12.302 | 40.405 | 78.379 | 30 | 2.62 | 0.66 |
| Na | 1 | 2.675 | 14.671 | 40.882 | 78.621 | 39 | 3.39 | 0.86 |
| Na | 1 | 2.717 | 12.925 | 40.385 | 78.367 | 30 | 2.59 | 0.65 |
| Si | 1 | 2.019 | 40.205 | 54.037 | 85.815 | 379 | 20.29 | 5.49 |
| Si | 1 | 2.027 | 40.437 | 54.148 | 85.875 | 381 | 20.44 | 5.53 |
| Si | 1 | 2.030 | 39.521 | 53.523 | 85.510 | 364 | 19.61 | 5.29 |
| Cl | 1 | 2.037 | 17.494 | 42.928 | 79.750 | 126 | 4.40 | 1.16 |
| Cl | 1 | 2.050 | 16.730 | 42.656 | 79.600 | 117 | 4.12 | 1.08 |
| Cl | 1 | 2.019 | 17.212 | 42.995 | 79.798 | 129 | 4.48 | 1.19 |
| Cl | 1 | 2.039 | 17.126 | 42.818 | 79.689 | 122 | 4.29 | 1.13 |
| Cl | 1 | 2.030 | 16.862 | 42.803 | 79.687 | 122 | 4.27 | 1.13 |
| Cl | 1 | 2.051 | 16.071 | 42.496 | 79.514 | 112 | 3.95 | 1.04 |
| Cl | 1 | 2.061 | 16.664 | 42.470 | 79.493 | 111 | 3.92 | 1.03 |
| Cl | 1 | 2.304 | 14.837 | 41.050 | 78.709 | 65 | 2.41 | 0.61 |
| Cl | 1 | 2.326 | 15.941 | 41.308 | 78.840 | 73 | 2.69 | 0.68 |
| Cl | 1 | 2.270 | 13.469 | 40.895 | 78.634 | 61 | 2.25 | 0.57 |
| Cl | 1 | 2.285 | 14.963 | 41.155 | 78.765 | 68 | 2.52 | 0.64 |
| Cl | 1 | 2.263 | 13.642 | 40.941 | 78.658 | 62 | 2.30 | 0.58 |
| Cl | 1 | 2.308 | 15.116 | 41.128 | 78.749 | 67 | 2.49 | 0.63 |
| Cl | 1 | 2.241 | 14.896 | 41.286 | 78.836 | 72 | 2.66 | 0.68 |
| Cl | 1 | 2.322 | 14.027 | 40.845 | 78.604 | 59 | 2.19 | 0.56 |
| Cl | 1 | 2.299 | 15.620 | 41.353 | 78.866 | 74 | 2.73 | 0.69 |
| Cl | 1 | 2.027 | 17.545 | 43.018 | 79.803 | 129 | 4.50 | 1.19 |
| Cl | 1 | 2.067 | 16.688 | 42.586 | 79.555 | 114 | 4.04 | 1.06 |
| Cu | 1 | 2.299 | 9.998 | 39.917 | 78.131 | 58 | 0.68 | 0.17 |
| Zn | 1 | 2.270 | 14.487 | 41.202 | 78.791 | 129 | 1.41 | 0.36 |
| Zn | 1 | 2.241 | 14.073 | 41.074 | 78.726 | 122 | 1.34 | 0.34 |
| Zn | 1 | 2.263 | 14.561 | 41.233 | 78.808 | 131 | 1.43 | 0.36 |
| Se | 1 | 2.207 | 14.363 | 41.264 | 78.833 | 161 | 1.20 | 0.31 |
| Se | 1 | 2.217 | 14.765 | 41.330 | 78.865 | 165 | 1.23 | 0.32 |
| Se | 1 | 2.188 | 13.678 | 41.176 | 78.792 | 157 | 1.16 | 0.30 |

## Limits

As a test, six supercells were drawn from the harmonic phonons' own distribution of displacements, with zero-point motion. This is the rms force that the harmonic constants miss in them, as a share of the whole, at the first of 100, 300 and 600 K where it passes 40%. The test's supercell is smaller than the phonons', and has harmonic constants of its own. A large share need not shift an element's mean frequency much.

| T (K) | All atoms of F1 | Na | Si | Cl | Cu | Zn | Se |
| --- | --- | --- | --- | --- | --- | --- | --- |
| 300 | 37% | 49% | 28% | 42% | 44% | 31% | 31% |
| 600 | 78% | 96% | 37% | 81% | 49% | 41% | 46% |

The motion is harmonic, so the peaks are symmetric. These values have no error bar of their own. In F1 78% of the rms force at 600 K isn't harmonic, so its values at that temperature and above are rough. For Na in F1 49% of the rms force isn't harmonic at 300 K, so that element's motion is rough from there. No separate long-range electric term is added to the phonons, so the splitting of longitudinal from transverse optical modes is missing at Γ and rough near it.
